# Ideal strength: BaReMo5, polymorph F1

BaReMo5 is treated as an alloy, with no charges.

## Ideal strength of BaReMo5, polymorph F1

The ideal strength is the highest stress that a perfect crystal bears before it gives way. A real one fails at its flaws far sooner, but the ideal strength sets the limit, and shows which bonds go first and whether shear or tension is the easier way to fail.

This polymorph has several orderings, and the values are for one of them: F1-1, 42 atoms in P4mm, standing for 65% of the weight at 300 K.

The settings and the unstrained structure are those of the elastic constants: VASP with plane waves up to 600 eV and r²SCAN+rVV10, in a cell of 42 atoms with a 9×9×1 k-mesh. In this calculation the cell at rest has no gap, so every cell's levels are filled by linear tetrahedra, whether or not its distortion opens one. There is no spin polarisation or spin–orbit coupling. A load is applied in steps, each to the last one's relaxed cell. One strain is imposed, and the other five and the atoms relax until those stresses match the unstrained cell's, to forces under 10 meV/Å, or 20 after eight points. A relaxation starts from a guess in the open learned potential PET-OMat, where that stays near the start. That guess could break a bond too soon, so where the stress falls by over 3% straight after its highest, the step is done again without it. A load ends once its stress has fallen by about 2% from its highest, or after twelve steps or 1,200 core-hours, or at a step that doesn't settle. So only the first peak is found, which may be a slip or a change of structure rather than a fracture. The first pull is across the most widely spaced planes. The cell keeps whatever symmetry the load leaves it, so a weaker way of failing that breaks that symmetry, or needs a larger cell, would be missed. The numbers of k-points and of points in the Fourier grids stay as they were, so along a stretch the k-mesh gets finer and the grids coarser.

For each point the listings have VASP's last cycle, its energy in eV and its stress, and then the largest force. The stress is in kbar, in the order xx, yy, zz, xy, yz, zx, and is positive in compression. In the tables it is multiplied by −0.1 and resolved on the load. It is the true stress, and the strain is the engineering one. Normal stresses first have the finite basis's offset taken off, which is 0.500 GPa, with tension positive, times the unstrained volume over the cell's own. The unstrained cell keeps a stress of -0.024 -0.024 0.039 0.000 0.000 0.000 GPa, with tension positive and in the order xx, yy, zz, yz, xz, xy. Indices are the conventional cell's, and Cartesian directions refer to the frame that has x along a, y along b and z along c. The unstrained cell's last point was:

```
DAV:  14    -0.128233380888E+04    0.10477E-07   -0.19420E-07  5480   0.274E-03
   1 F= -.12823338E+04 E0= -.12823338E+04  d E =0.000000E+00
  in kB      -4.75663    -4.75663    -5.38316     0.00000     0.00000     0.00000
```

### The pull along [0 0 1]

In Cartesian axes the pull is along (0.00, 0.00, 1.00). Each step adds a strain of 4% to the last cell.

Step 1:

```
point 1
DAV:  59    -0.128224613621E+04    0.33324E-07   -0.84269E-06  8230   0.117E-02
   1 F= -.12822461E+04 E0= -.12822461E+04  d E =0.000000E+00
  in kB      -4.36109    -4.36109   -11.76810     0.00000    -0.00000     0.00000
  largest force 113.8 meV/Å
point 2
DAV:  17    -0.128225270685E+04    0.13011E-05   -0.34656E-06  6790   0.869E-03
   1 F= -.12822527E+04 E0= -.12822527E+04  d E =0.000000E+00
  in kB      -4.78186    -4.78186   -11.05571     0.00000    -0.00000     0.00000
  largest force 27.2 meV/Å
point 3
DAV:  14    -0.128225296287E+04    0.67573E-06   -0.20977E-05 12980   0.201E-02
   1 F= -.12822530E+04 E0= -.12822530E+04  d E =0.000000E+00
  in kB      -4.67569    -4.67569   -12.53411     0.00000     0.00000     0.00000
  largest force 14.4 meV/Å
point 4
DAV:  11    -0.128225302313E+04   -0.21074E-06   -0.84826E-06  7040   0.145E-02
   1 F= -.12822530E+04 E0= -.12822530E+04  d E =0.000000E+00
  in kB      -4.61545    -4.61545   -12.23743     0.00000     0.00000     0.00000
  largest force 11.9 meV/Å
point 5
DAV:  17    -0.128224343263E+04    0.61450E-06   -0.14123E-05  9290   0.135E-02
   1 F= -.12822434E+04 E0= -.12822434E+04  d E =0.000000E+00
  in kB      -3.18604    -3.18604    -7.98827     0.00000     0.00000     0.00000
  largest force 95.1 meV/Å
point 6
DAV:  15    -0.128225319059E+04   -0.11298E-05   -0.15215E-05 10090   0.172E-02
   1 F= -.12822532E+04 E0= -.12822532E+04  d E =0.000000E+00
  in kB      -4.70219    -4.70219   -11.44062     0.00000     0.00000     0.00000
  largest force 8.8 meV/Å
```

The last point's cell, positions and forces are:

```
  volume of cell :      939.30
      direct lattice vectors                 reciprocal lattice vectors
     4.417672953  0.000000000  0.000000000     0.226363520  0.000000000  0.000000000
     0.000000000  4.417672953  0.000000000     0.000000000  0.226363520  0.000000000
     0.000000000  0.000000000 48.130221600     0.000000000  0.000000000  0.020776966

 POSITION                                       TOTAL-FORCE (eV/Angst)
 -----------------------------------------------------------------------------------
      2.20884      0.00000     38.79563        -0.000000     -0.000000      0.001038
      2.20884      0.00000     41.97341        -0.000000     -0.000000     -0.001919
      2.20884      0.00000     35.65408         0.000000      0.000000     -0.005029
      0.00000      0.00000     37.27196        -0.000000     -0.000000     -0.002828
      2.20884      0.00000     29.35725        -0.000000     -0.000000     -0.000199
      0.00000      0.00000     30.93564         0.000000      0.000000      0.003182
      2.20884      0.00000     32.50661         0.000000      0.000000      0.001175
      0.00000      0.00000     24.63382         0.000000      0.000000      0.001199
      2.20884      0.00000     26.20687         0.000000      0.000000     -0.001512
      2.20884      0.00000     19.89408        -0.000000      0.000000      0.000256
      0.00000      0.00000     21.49016        -0.000000      0.000000     -0.001925
      2.20884      0.00000     23.04720        -0.000000      0.000000      0.008174
      0.00000      2.20884     16.71611         0.000000      0.000000      0.000468
      2.20884      0.00000     16.71611         0.000000     -0.000000      0.000468
      0.00000      0.00000     18.36540        -0.000000      0.000000      0.004996
      0.00000      2.20884     38.79563         0.000000      0.000000      0.001038
      2.20884      2.20884     40.32353        -0.000000     -0.000000     -0.008753
      0.00000      2.20884     41.97341        -0.000000      0.000000     -0.001919
      2.20884      2.20884     34.07016        -0.000000      0.000000     -0.000991
      0.00000      2.20884     35.65408         0.000000      0.000000     -0.005029
      2.20884      2.20884     37.20458        -0.000000     -0.000000      0.002666
      0.00000      2.20884     29.35725         0.000000     -0.000000     -0.000199
      2.20884      2.20884     30.92520         0.000000      0.000000     -0.000288
      0.00000      2.20884     32.50661        -0.000000      0.000000      0.001175
      2.20884      2.20884     24.61282         0.000000      0.000000     -0.004838
      0.00000      2.20884     26.20687        -0.000000      0.000000     -0.001512
      2.20884      2.20884     27.77571         0.000000      0.000000     -0.000172
      0.00000      2.20884     19.89408        -0.000000      0.000000      0.000256
      2.20884      2.20884     21.42919        -0.000000     -0.000000      0.000810
      0.00000      2.20884     23.04720        -0.000000      0.000000      0.008174
      2.20884      2.20884      0.08240        -0.000000      0.000000     -0.004518
      2.20884      2.20884      7.03356        -0.000000     -0.000000     -0.002863
      2.20884      2.20884     13.78999        -0.000000     -0.000000     -0.001860
      0.00000      0.00000     44.89893         0.000000     -0.000000      0.000115
      0.00000      0.00000      3.52704        -0.000000     -0.000000      0.000701
      0.00000      0.00000     10.47766         0.000000      0.000000      0.004716
      0.00000      0.00000     40.46959         0.000000      0.000000     -0.006356
      0.00000      0.00000     34.09382        -0.000000      0.000000      0.003268
      0.00000      0.00000     27.78839        -0.000000      0.000000      0.003341
      0.00000      0.00000     15.44111         0.000000     -0.000000     -0.000524
      2.20884      2.20884     43.24653         0.000000      0.000000      0.000720
      2.20884      2.20884     18.21839        -0.000000      0.000000      0.005301
 -----------------------------------------------------------------------------------
    total drift:                                0.000000     -0.000000      0.002576
```

Step 2:

```
point 1
DAV:  40    -0.128201035639E+04   -0.94615E-05   -0.28184E-05  7290   0.208E-02
   1 F= -.12820104E+04 E0= -.12820104E+04  d E =0.000000E+00
  in kB      -3.60509    -3.60509   -21.08730     0.00000     0.00000     0.00000
  largest force 78.9 meV/Å
point 2
DAV:  17    -0.128201676372E+04    0.11346E-05   -0.13960E-05  8940   0.163E-02
   1 F= -.12820168E+04 E0= -.12820168E+04  d E =0.000000E+00
  in kB      -3.99028    -3.99028   -19.56743     0.00000     0.00000     0.00000
  largest force 47.0 meV/Å
point 3
DAV:  19    -0.128201269941E+04    0.17401E-05   -0.48785E-06  7520   0.954E-03
   1 F= -.12820127E+04 E0= -.12820127E+04  d E =0.000000E+00
  in kB      -5.36110    -5.36110   -12.07134     0.00000     0.00000    -0.00000
  largest force 71.9 meV/Å
point 4
DAV:  19    -0.128201892525E+04    0.12281E-05   -0.74699E-06  7480   0.109E-02
   1 F= -.12820189E+04 E0= -.12820189E+04  d E =0.000000E+00
  in kB      -4.30904    -4.30904   -18.57805     0.00000    -0.00000     0.00000
  largest force 15.6 meV/Å
point 5
DAV:  14    -0.128202005459E+04    0.14259E-05   -0.71198E-06  7160   0.107E-02
   1 F= -.12820201E+04 E0= -.12820201E+04  d E =0.000000E+00
  in kB      -4.48952    -4.48952   -17.39484     0.00000    -0.00000    -0.00000
  largest force 8.7 meV/Å
```

The last point's cell, positions and forces are:

```
  volume of cell :      974.87
      direct lattice vectors                 reciprocal lattice vectors
     4.413137733  0.000000000  0.000000000     0.226596146  0.000000000  0.000000000
     0.000000000  4.413137733  0.000000000     0.000000000  0.226596146  0.000000000
     0.000000000  0.000000000 50.055430500     0.000000000  0.000000000  0.019977852

 POSITION                                       TOTAL-FORCE (eV/Angst)
 -----------------------------------------------------------------------------------
      2.20657      0.00000     39.99083        -0.000000     -0.000000      0.007714
      2.20657      0.00000     43.17503        -0.000000     -0.000000      0.001283
      2.20657      0.00000     36.84119         0.000000     -0.000000      0.004056
      0.00000      0.00000     38.46182         0.000000     -0.000000      0.002564
      2.20657      0.00000     30.53172         0.000000     -0.000000     -0.001204
      0.00000      0.00000     32.11375        -0.000000      0.000000      0.000816
      2.20657      0.00000     33.68785         0.000000     -0.000000      0.004830
      0.00000      0.00000     25.79878         0.000000      0.000000     -0.003633
      2.20657      0.00000     27.37298        -0.000000      0.000000     -0.001995
      2.20657      0.00000     21.04788         0.000000     -0.000000     -0.006526
      0.00000      0.00000     22.64857         0.000000     -0.000000     -0.002825
      2.20657      0.00000     24.20809         0.000000      0.000000     -0.003369
      0.00000      2.20657     17.86410         0.000000     -0.000000     -0.001445
      2.20657      0.00000     17.86410         0.000000      0.000000     -0.001445
      0.00000      0.00000     19.51772        -0.000000     -0.000000     -0.003434
      0.00000      2.20657     39.99083        -0.000000     -0.000000      0.007714
      2.20657      2.20657     41.52065        -0.000000     -0.000000      0.003206
      0.00000      2.20657     43.17503         0.000000      0.000000      0.001283
      2.20657      2.20657     35.25342         0.000000     -0.000000      0.007106
      0.00000      2.20657     36.84119         0.000000      0.000000      0.004056
      2.20657      2.20657     38.39441        -0.000000      0.000000      0.005635
      0.00000      2.20657     30.53172         0.000000      0.000000     -0.001204
      2.20657      2.20657     32.10265        -0.000000     -0.000000      0.000026
      0.00000      2.20657     33.68785         0.000000      0.000000      0.004830
      2.20657      2.20657     25.77923        -0.000000      0.000000     -0.008075
      0.00000      2.20657     27.37298         0.000000      0.000000     -0.001995
      2.20657      2.20657     28.94641        -0.000000      0.000000      0.001626
      0.00000      2.20657     21.04788         0.000000     -0.000000     -0.006526
      2.20657      2.20657     22.58848         0.000000      0.000000     -0.005689
      0.00000      2.20657     24.20809        -0.000000     -0.000000     -0.003369
      2.20657      2.20657     49.98812        -0.000000      0.000000      0.003534
      2.20657      2.20657      7.36095        -0.000000      0.000000     -0.002058
      2.20657      2.20657     14.85858        -0.000000      0.000000     -0.000458
      0.00000      0.00000     46.18157         0.000000     -0.000000     -0.000450
      0.00000      0.00000      3.61250         0.000000     -0.000000     -0.000316
      0.00000      0.00000     11.03988         0.000000     -0.000000     -0.000072
      0.00000      0.00000     41.66109         0.000000     -0.000000     -0.002634
      0.00000      0.00000     35.27694        -0.000000      0.000000      0.002395
      0.00000      0.00000     28.96018         0.000000     -0.000000      0.002841
      0.00000      0.00000     16.60093        -0.000000      0.000000     -0.008731
      2.20657      2.20657     44.43766        -0.000000      0.000000      0.004885
      2.20657      2.20657     19.37625        -0.000000      0.000000     -0.002945
 -----------------------------------------------------------------------------------
    total drift:                                0.000000      0.000000     -0.008962
```

Step 3:

```
point 1
DAV:  85    -0.128155076039E+04    0.18995E-05   -0.18651E-05  8680   0.126E-02
   1 F= -.12815508E+04 E0= -.12815508E+04  d E =0.000000E+00
  in kB      -3.26170    -3.26170   -28.51209     0.00000    -0.00000    -0.00000
  largest force 149.5 meV/Å
point 2
DAV:  13    -0.128156174410E+04    0.26076E-06   -0.19833E-05  8650   0.208E-02
   1 F= -.12815617E+04 E0= -.12815617E+04  d E =0.000000E+00
  in kB      -4.15013    -4.15013   -29.10636     0.00000    -0.00000     0.00000
  largest force 140.8 meV/Å
point 3
DAV:  16    -0.128157810032E+04    0.91753E-06   -0.99402E-06  8140   0.148E-02
   1 F= -.12815781E+04 E0= -.12815781E+04  d E =0.000000E+00
  in kB      -4.83650    -4.83650   -28.05047     0.00000     0.00000    -0.00000
  largest force 109.0 meV/Å
point 4
DAV:  17    -0.128160473691E+04    0.85957E-06   -0.68779E-06  8225   0.125E-02
   1 F= -.12816047E+04 E0= -.12816047E+04  d E =0.000000E+00
  in kB      -4.62001    -4.62001   -24.22922     0.00000     0.00000     0.00000
  largest force 54.1 meV/Å
point 5
DAV:  14    -0.128161743326E+04   -0.36860E-06   -0.16436E-05  8700   0.157E-02
   1 F= -.12816174E+04 E0= -.12816174E+04  d E =0.000000E+00
  in kB      -4.48939    -4.48939   -23.57723     0.00000     0.00000     0.00000
  largest force 18.1 meV/Å
point 6
DAV:  15    -0.128161878509E+04    0.58049E-06   -0.41669E-06  7040   0.112E-02
   1 F= -.12816188E+04 E0= -.12816188E+04  d E =0.000000E+00
  in kB      -4.35472    -4.35472   -24.80869     0.00000     0.00000    -0.00000
  largest force 15.1 meV/Å
point 7
DAV:  16    -0.128161908522E+04   -0.13309E-06   -0.22524E-06  6480   0.933E-03
   1 F= -.12816191E+04 E0= -.12816191E+04  d E =0.000000E+00
  in kB      -4.23019    -4.23019   -23.60619     0.00000     0.00000     0.00000
  largest force 4.9 meV/Å
```

The last point's cell, positions and forces are:

```
  volume of cell :     1012.33
      direct lattice vectors                 reciprocal lattice vectors
     4.409798580  0.000000000  0.000000000     0.226767727  0.000000000  0.000000000
     0.000000000  4.409798580  0.000000000     0.000000000  0.226767727  0.000000000
     0.000000000  0.000000000 52.057647700     0.000000000  0.000000000  0.019209473

 POSITION                                       TOTAL-FORCE (eV/Angst)
 -----------------------------------------------------------------------------------
      2.20490      0.00000     41.22389        -0.000000      0.000000     -0.002368
      2.20490      0.00000     44.41429        -0.000000     -0.000000      0.000679
      2.20490      0.00000     38.06729         0.000000     -0.000000     -0.002203
      0.00000      0.00000     39.69203        -0.000000     -0.000000      0.000639
      2.20490      0.00000     31.74882        -0.000000      0.000000     -0.001732
      0.00000      0.00000     33.33239        -0.000000     -0.000000      0.001920
      2.20490      0.00000     34.90964         0.000000      0.000000      0.000900
      0.00000      0.00000     27.00862         0.000000      0.000000     -0.003048
      2.20490      0.00000     28.58510         0.000000     -0.000000      0.000317
      2.20490      0.00000     22.24873        -0.000000      0.000000      0.001963
      0.00000      0.00000     23.85345        -0.000000     -0.000000     -0.000486
      2.20490      0.00000     25.41530        -0.000000     -0.000000     -0.000031
      0.00000      2.20490     19.05801        -0.000000     -0.000000      0.000757
      2.20490      0.00000     19.05801         0.000000     -0.000000      0.000757
      0.00000      0.00000     20.71581        -0.000000     -0.000000      0.002073
      0.00000      2.20490     41.22389        -0.000000      0.000000     -0.002368
      2.20490      2.20490     42.75617        -0.000000      0.000000     -0.003176
      0.00000      2.20490     44.41429         0.000000      0.000000      0.000679
      2.20490      2.20490     36.47782        -0.000000     -0.000000     -0.002017
      0.00000      2.20490     38.06729         0.000000     -0.000000     -0.002203
      2.20490      2.20490     39.62407         0.000000     -0.000000     -0.001045
      0.00000      2.20490     31.74882        -0.000000      0.000000     -0.001732
      2.20490      2.20490     33.32128        -0.000000      0.000000     -0.000771
      0.00000      2.20490     34.90964         0.000000      0.000000      0.000900
      2.20490      2.20490     26.98976        -0.000000      0.000000      0.002169
      0.00000      2.20490     28.58510         0.000000     -0.000000      0.000317
      2.20490      2.20490     30.16104         0.000000     -0.000000     -0.002113
      0.00000      2.20490     22.24873         0.000000     -0.000000      0.001963
      2.20490      2.20490     23.79434        -0.000000      0.000000      0.002460
      0.00000      2.20490     25.41530         0.000000      0.000000     -0.000031
      2.20490      2.20490     51.99216        -0.000000      0.000000     -0.000780
      2.20490      2.20490      7.71937         0.000000      0.000000      0.003631
      2.20490      2.20490     15.99698         0.000000      0.000000      0.004867
      0.00000      0.00000     47.47474        -0.000000     -0.000000      0.004536
      0.00000      0.00000      3.76823         0.000000      0.000000     -0.002131
      0.00000      0.00000     11.55823         0.000000      0.000000     -0.003034
      0.00000      0.00000     42.89387         0.000000     -0.000000     -0.001596
      0.00000      0.00000     36.50236        -0.000000     -0.000000      0.001660
      0.00000      0.00000     30.17496         0.000000     -0.000000     -0.000215
      0.00000      0.00000     17.79966        -0.000000      0.000000     -0.000466
      2.20490      2.20490     45.67023        -0.000000     -0.000000     -0.000443
      2.20490      2.20490     20.57695        -0.000000     -0.000000      0.000801
 -----------------------------------------------------------------------------------
    total drift:                                0.000000     -0.000000     -0.018586
```

The table follows the longest of each kind of bond that the unstrained crystal has, which are the contacts within 1.2 times an atom's nearest distance and under 1 Å longer than the sum of the covalent radii. Together, the steps are:

| strain (%) | stress (GPa) | energy (meV/atom) | volume (Å³/atom) | space group | longest Ba–Mo (Å) | longest Ba–Re (Å) | longest Mo–Mo (Å) | longest Mo–Re (Å) |
| --- | --- | --- | --- | --- | --- | --- | --- | --- |
| 0.00 | 0.039 | 0.00 | 21.610 | P4mm | 3.584 | 3.494 | 3.172 | 3.200 |
| 4.00 | 0.661 | 1.92 | 22.364 | P4mm | 3.666 | 3.534 | 3.184 | 3.211 |
| 8.16 | 1.274 | 7.47 | 23.211 | P4mm | 3.729 | 3.575 | 3.191 | 3.212 |
| 12.49 | 1.913 | 17.02 | 24.103 | P4mm | 3.772 | 3.603 | 3.195 | 3.217 |

In the relaxed steps the other five stresses stay within 0.011 GPa of the unstrained cell's. The first step's rise in stress over its strain is 15.6 GPa, where the elastic tensor, calculated separately, gives 19.8 for a very small one. The work of a step is the mean of stress times volume at its two ends, times its logarithmic strain, summed over the components. Up to step 3 that comes to 16.6 meV per atom, against a rise in energy of 17.0.

The stress was at its highest in the last relaxed step, and the next step did not finish, so that stress, 1.91 GPa at a strain of 12.5%, is only a lower bound on this path's strength.

### All the loads

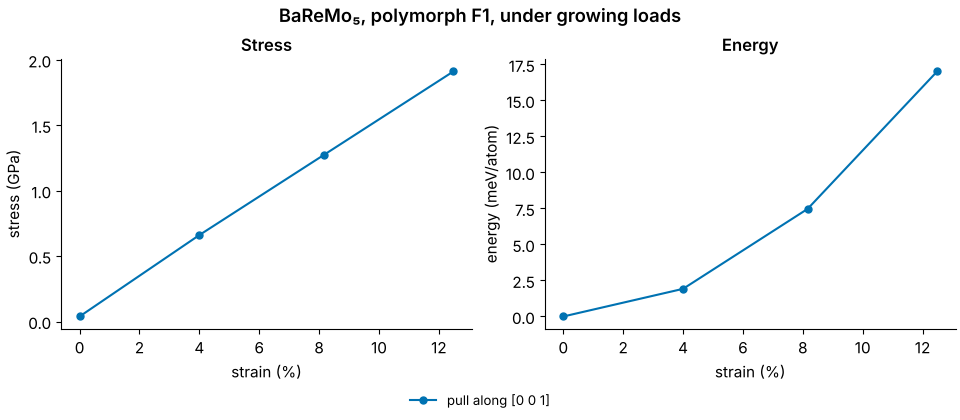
The stress (left) and the energy (right) of polymorph F1 along each load, with the other strains and the atoms relaxed at every step. A curve that ends without a peak gives only a lower bound on its strength.

The first step of 1 further load did not finish. These strengths are for a perfect crystal at 0 K, with its symmetry kept, and along these loads alone. The weakest direction may be another, and vibrations and flaws would lower them all. Their ranges come from the steps' size alone, and leave out the k-mesh and the functional's error.
